# The electronic properties of each polymorph of Sr4Cu8Si5Se3O24

The nominal charges in Sr4Cu8Si5Se3O24 are Sr +2, Cu +1, Si +4, Se +4 and O -2. A search with a learned interatomic potential found its low states, of which a few were chosen to stand for the rest. The states were relaxed in DFT (VASP 6.6.1, r²SCAN+rVV10, PAW, a cutoff of 600 eV, no spin-orbit coupling and no U), keeping their symmetry. They were picked by the potential's energies, as the lowest states of the close polymorphs and of some unlike ones, with samples of the orderings, so some low states are left out. The relaxations used a coarser k-mesh than the final energies and bands. A structure is given by its space group, its conventional cell in Å and degrees, and one atom of each site, with its Wyckoff position and fractional coordinates. Wave vectors and meshes refer to the primitive cell that was calculated, which isn't always the one printed. An atom's neighbours are those within 1.2 times the distance of its nearest, with each distance scaled by the two atoms' covalent radii, and any within the sum of those radii.

The states, with their space group (at a looser tolerance than in the listed structures), their energy in meV per atom above the lowest in DFT and in the learned potential, their volume in Å³/atom, and their r²SCAN+rVV10 gap in eV:
S12 (an ordered state), P1: 0.0, +3.5, 13.55, 1.92 (4.18 in the hybrid)
S11 (an ordered state), P1: +0.1, +3.2, 13.71, 1.79 (4.03 in the hybrid)
S6 (an ordered state), P1: +0.5, +2.0, 13.93, 1.90 (4.11 in the hybrid)
S9 (an ordered state of polymorph S6), P1: +0.5, +2.9, 14.00, 1.91 (4.12 in the hybrid)
S8 (an ordered state), P1: +2.0, +2.9, 13.88, 2.02 (4.31 in the hybrid)
F2-1 (one ordering of polymorph F2), P1: +2.5, +1.1, 13.85, 1.70 (3.97 in the hybrid), not fully relaxed
F3-1 (one ordering of polymorph F3), P1: +7.4, +1.4, 14.65, 2.29 (4.55 in the hybrid), not fully relaxed
S7 (an ordered state), P1: +9.9, +2.1, 14.59, 1.94 (4.13 in the hybrid)
F1-1 (one ordering of polymorph F1), P1: +10.6, 0.0, 14.90, 2.32 (4.61 in the hybrid)
S41 (an ordered state), P1: +15.4, +6.1, 14.70, 2.04 (4.26 in the hybrid)
F1-SQS (a special quasirandom structure of polymorph F1), P1: +98.8, +97.3, 14.73, 1.70 (3.84 in the hybrid)
The hybrid's share of exact exchange is 1/ε∞. For F1-1, S6, F1-SQS, F2-1, S9, F3-1, S41, S7 and S8 it was taken from another low structure's ε∞. Any other ordering takes its framework's.

The polymorphs in DFT, with the static energy of the lowest state calculated for each, in meV per atom above the lowest of all and then against the competing mixture:
S12: 0.0, +101.4
S11: +0.1, +101.5
S6: +0.5, +101.9
S8: +2.0, +103.4
F2: +2.5, +103.9
F3: +7.4, +108.8
S7: +9.9, +111.3
F1: +10.6, +112.0
S41: +15.4, +116.8
In static DFT Sr4Cu8Si5Se3O24 lies 101.4 meV/atom above Cu3Se2, SiO2, SrSeO3, SrCuSi4O10 and Cu2O, which are DFT's lowest mixture of the solids that the potential put in a mixture at any temperature. With the potential's free energies shifted by DFT, the lowest polymorph with DFT and its free energy above the products in meV per atom are S12 at +99.1 at 100 K, S12 at +98.2 at 300 K, S12 at +97.3 at 450 K, S12 at +96.4 at 600 K and S6 at +94.0 at 900 K. On that basis, at 100, 300, 450, 600 and 900 K Sr4Cu8Si5Se3O24 is unstable, and would split into Cu2O, Cu3Se2, SiO2, SrCuSi4O10 and SrSeO3.

## Each polymorph's properties

The polymorphs' properties are for static structures, with no thermal expansion and no shift of the gap by vibrations.

Polymorph S12, which is taken as one ordered structure:
volume: 13.55 Å³/atom
r²SCAN+rVV10 gap: 1.918 eV
r²SCAN+rVV10 direct gap: 1.934 eV
gap in the hybrid: 4.177 eV
mean inverse hole mass: 0.18 per electron mass
mean inverse electron mass: 0.61 per electron mass
framework's ε∞: 3.80

Polymorph S11, which is taken as one ordered structure:
volume: 13.71 Å³/atom
r²SCAN+rVV10 gap: 1.790 eV
r²SCAN+rVV10 direct gap: 1.822 eV
gap in the hybrid: 4.031 eV
mean inverse hole mass: 0.07 per electron mass
mean inverse electron mass: 0.53 per electron mass
framework's ε∞: 3.79

Polymorph S6 at 100 K, from its state S6 alone, its lowest in free energy:
volume: 13.93 Å³/atom
r²SCAN+rVV10 gap: 1.901 eV
r²SCAN+rVV10 direct gap: 1.909 eV
gap in the hybrid: 4.113 eV
mean inverse hole mass: 0.18 per electron mass
mean inverse electron mass: 0.58 per electron mass

Polymorph S6 at 200 K, from its state S9 alone, its lowest in free energy:
volume: 14.00 Å³/atom
r²SCAN+rVV10 gap: 1.909 eV
r²SCAN+rVV10 direct gap: 1.915 eV
gap in the hybrid: 4.121 eV
mean inverse hole mass: 0.17 per electron mass
mean inverse electron mass: 0.58 per electron mass

Polymorph S6 at 300 K, from its state S9 alone, its lowest in free energy:
volume: 14.00 Å³/atom
r²SCAN+rVV10 gap: 1.909 eV
r²SCAN+rVV10 direct gap: 1.915 eV
gap in the hybrid: 4.121 eV
mean inverse hole mass: 0.17 per electron mass
mean inverse electron mass: 0.58 per electron mass

Polymorph S6 at 450 K, from its state S9 alone, its lowest in free energy:
volume: 14.00 Å³/atom
r²SCAN+rVV10 gap: 1.909 eV
r²SCAN+rVV10 direct gap: 1.915 eV
gap in the hybrid: 4.121 eV
mean inverse hole mass: 0.17 per electron mass
mean inverse electron mass: 0.58 per electron mass

Polymorph S6 at 600 K, from its state S9 alone, its lowest in free energy:
volume: 14.00 Å³/atom
r²SCAN+rVV10 gap: 1.909 eV
r²SCAN+rVV10 direct gap: 1.915 eV
gap in the hybrid: 4.121 eV
mean inverse hole mass: 0.17 per electron mass
mean inverse electron mass: 0.58 per electron mass

Polymorph S6 at 750 K, from its state S9 alone, its lowest in free energy:
volume: 14.00 Å³/atom
r²SCAN+rVV10 gap: 1.909 eV
r²SCAN+rVV10 direct gap: 1.915 eV
gap in the hybrid: 4.121 eV
mean inverse hole mass: 0.17 per electron mass
mean inverse electron mass: 0.58 per electron mass

Polymorph S6 at 900 K, from its state S9 alone, its lowest in free energy:
volume: 14.00 Å³/atom
r²SCAN+rVV10 gap: 1.909 eV
r²SCAN+rVV10 direct gap: 1.915 eV
gap in the hybrid: 4.121 eV
mean inverse hole mass: 0.17 per electron mass
mean inverse electron mass: 0.58 per electron mass

Polymorph S6 at 1050 K, from its state S9 alone, its lowest in free energy:
volume: 14.00 Å³/atom
r²SCAN+rVV10 gap: 1.909 eV
r²SCAN+rVV10 direct gap: 1.915 eV
gap in the hybrid: 4.121 eV
mean inverse hole mass: 0.17 per electron mass
mean inverse electron mass: 0.58 per electron mass

Polymorph S6 at 1200 K, from its state S9 alone, its lowest in free energy:
volume: 14.00 Å³/atom
r²SCAN+rVV10 gap: 1.909 eV
r²SCAN+rVV10 direct gap: 1.915 eV
gap in the hybrid: 4.121 eV
mean inverse hole mass: 0.17 per electron mass
mean inverse electron mass: 0.58 per electron mass

Polymorph S6 at 1500 K, from its state S9 alone, its lowest in free energy:
volume: 14.00 Å³/atom
r²SCAN+rVV10 gap: 1.909 eV
r²SCAN+rVV10 direct gap: 1.915 eV
gap in the hybrid: 4.121 eV
mean inverse hole mass: 0.17 per electron mass
mean inverse electron mass: 0.58 per electron mass

Polymorph S6 at 1800 K, from its state S9 alone, its lowest in free energy:
volume: 14.00 Å³/atom
r²SCAN+rVV10 gap: 1.909 eV
r²SCAN+rVV10 direct gap: 1.915 eV
gap in the hybrid: 4.121 eV
mean inverse hole mass: 0.17 per electron mass
mean inverse electron mass: 0.58 per electron mass

Polymorph S8, which is taken as one ordered structure:
volume: 13.88 Å³/atom
r²SCAN+rVV10 gap: 2.017 eV
r²SCAN+rVV10 direct gap: 2.043 eV
gap in the hybrid: 4.306 eV
mean inverse hole mass: 0.07 per electron mass
mean inverse electron mass: 0.55 per electron mass

Polymorph F2, from its one ordering with a weight in DFT, F2-1:
volume: 13.85 Å³/atom
r²SCAN+rVV10 gap: 1.701 eV
r²SCAN+rVV10 direct gap: 1.705 eV
gap in the hybrid: 3.969 eV
mean inverse hole mass: 0.06 per electron mass
mean inverse electron mass: 0.17 per electron mass

Polymorph F3, from its one ordering with a weight in DFT, F3-1:
volume: 14.65 Å³/atom
r²SCAN+rVV10 gap: 2.289 eV
r²SCAN+rVV10 direct gap: 2.310 eV
gap in the hybrid: 4.548 eV
mean inverse hole mass: 0.05 per electron mass
mean inverse electron mass: 0.19 per electron mass

Polymorph S7, which is taken as one ordered structure:
volume: 14.59 Å³/atom
r²SCAN+rVV10 gap: 1.939 eV
r²SCAN+rVV10 direct gap: 1.978 eV
gap in the hybrid: 4.132 eV
mean inverse hole mass: 0.08 per electron mass
mean inverse electron mass: 0.70 per electron mass

Polymorph F1, from its one ordering with a weight in DFT, F1-1:
volume: 14.90 Å³/atom
r²SCAN+rVV10 gap: 2.316 eV
r²SCAN+rVV10 direct gap: 2.400 eV
gap in the hybrid: 4.609 eV
mean inverse hole mass: 0.15 per electron mass
mean inverse electron mass: 0.50 per electron mass

Polymorph S41, which is taken as one ordered structure:
volume: 14.70 Å³/atom
r²SCAN+rVV10 gap: 2.040 eV
r²SCAN+rVV10 direct gap: 2.059 eV
gap in the hybrid: 4.259 eV
mean inverse hole mass: 0.04 per electron mass
mean inverse electron mass: 0.13 per electron mass

The mean density of states of polymorph F1 at 300 K, per eV and atom, every 0.2 eV from -8 eV, with each ordering's valence top or Fermi level at 0:
0.30 0.47 0.26 0.31 0.46 0.71 0.62 0.43 0.27 0.37 0.32 0.36 0.44 0.48 0.58 0.67 0.64 0.69 0.72 0.72 0.77 0.81 0.73 0.50 0.53 0.75 0.67 0.44 0.30 0.21 0.53 0.95 1.19 1.27 1.22 1.32 0.89 0.57 0.31 0.24 0.17 0.01 0.00 0.00 0.00 0.00 0.00 0.00 0.00 0.00 0.00 0.02 0.18 0.23 0.31 0.34 0.25 0.32 0.30 0.22 0.25 0.24 0.28 0.26 0.32 0.32 0.32 0.30 0.34 0.33 0.40 0.41 0.40 0.44 0.46 0.50 0.47 0.46 0.53 0.53 0.47

The mean density of states of polymorph F1 at 900 K, per eV and atom, every 0.2 eV from -8 eV, with each ordering's valence top or Fermi level at 0:
0.30 0.47 0.26 0.31 0.46 0.71 0.62 0.43 0.27 0.37 0.32 0.36 0.44 0.48 0.58 0.67 0.64 0.69 0.72 0.72 0.77 0.81 0.73 0.50 0.53 0.75 0.67 0.44 0.30 0.21 0.53 0.95 1.19 1.27 1.22 1.32 0.89 0.57 0.31 0.24 0.17 0.01 0.00 0.00 0.00 0.00 0.00 0.00 0.00 0.00 0.00 0.02 0.18 0.23 0.31 0.34 0.25 0.32 0.30 0.22 0.25 0.24 0.28 0.26 0.32 0.32 0.32 0.30 0.34 0.33 0.40 0.41 0.40 0.44 0.46 0.50 0.47 0.46 0.53 0.53 0.47

The mean density of states of polymorph F2 at 300 K, per eV and atom, every 0.2 eV from -8 eV, with each ordering's valence top or Fermi level at 0:
0.34 0.37 0.31 0.37 0.60 0.56 0.44 0.38 0.40 0.44 0.36 0.36 0.44 0.50 0.61 0.69 0.82 0.80 0.70 0.56 0.70 0.78 0.78 0.82 0.79 0.68 0.52 0.25 0.20 0.38 0.34 0.55 0.73 1.55 1.45 1.21 1.10 0.63 0.25 0.14 0.30 0.02 0.00 0.00 0.00 0.00 0.00 0.00 0.06 0.16 0.01 0.03 0.15 0.23 0.28 0.23 0.19 0.19 0.25 0.23 0.31 0.36 0.27 0.24 0.24 0.24 0.27 0.24 0.30 0.35 0.38 0.38 0.43 0.42 0.49 0.49 0.45 0.46 0.46 0.50 0.52 0.47

The mean density of states of polymorph F2 at 900 K, per eV and atom, every 0.2 eV from -8 eV, with each ordering's valence top or Fermi level at 0:
0.34 0.37 0.31 0.37 0.60 0.56 0.44 0.38 0.40 0.44 0.36 0.36 0.44 0.50 0.61 0.69 0.82 0.80 0.70 0.56 0.70 0.78 0.78 0.82 0.79 0.68 0.52 0.25 0.20 0.38 0.34 0.55 0.73 1.55 1.45 1.21 1.10 0.63 0.25 0.14 0.30 0.02 0.00 0.00 0.00 0.00 0.00 0.00 0.06 0.16 0.01 0.03 0.15 0.23 0.28 0.23 0.19 0.19 0.25 0.23 0.31 0.36 0.27 0.24 0.24 0.24 0.27 0.24 0.30 0.35 0.38 0.38 0.43 0.42 0.49 0.49 0.45 0.46 0.46 0.50 0.52 0.47

The mean density of states of polymorph F3 at 300 K, per eV and atom, every 0.2 eV from -8 eV, with each ordering's valence top or Fermi level at 0:
0.27 0.23 0.30 0.46 0.45 0.60 0.55 0.49 0.34 0.42 0.32 0.43 0.46 0.47 0.58 0.61 0.64 0.69 0.76 0.68 0.84 0.76 0.71 0.50 0.58 0.60 0.70 0.30 0.48 0.40 0.55 0.88 1.11 1.56 1.26 1.22 0.63 0.59 0.30 0.18 0.18 0.02 0.00 0.00 0.00 0.00 0.00 0.00 0.00 0.00 0.00 0.07 0.21 0.25 0.25 0.31 0.28 0.28 0.30 0.21 0.27 0.17 0.24 0.26 0.26 0.33 0.34 0.42 0.36 0.32 0.38 0.42 0.44 0.39 0.42 0.43 0.52 0.54 0.46 0.53 0.49

The mean density of states of polymorph F3 at 900 K, per eV and atom, every 0.2 eV from -8 eV, with each ordering's valence top or Fermi level at 0:
0.27 0.23 0.30 0.46 0.45 0.60 0.55 0.49 0.34 0.42 0.32 0.43 0.46 0.47 0.58 0.61 0.64 0.69 0.76 0.68 0.84 0.76 0.71 0.50 0.58 0.60 0.70 0.30 0.48 0.40 0.55 0.88 1.11 1.56 1.26 1.22 0.63 0.59 0.30 0.18 0.18 0.02 0.00 0.00 0.00 0.00 0.00 0.00 0.00 0.00 0.00 0.07 0.21 0.25 0.25 0.31 0.28 0.28 0.30 0.21 0.27 0.17 0.24 0.26 0.26 0.33 0.34 0.42 0.36 0.32 0.38 0.42 0.44 0.39 0.42 0.43 0.52 0.54 0.46 0.53 0.49

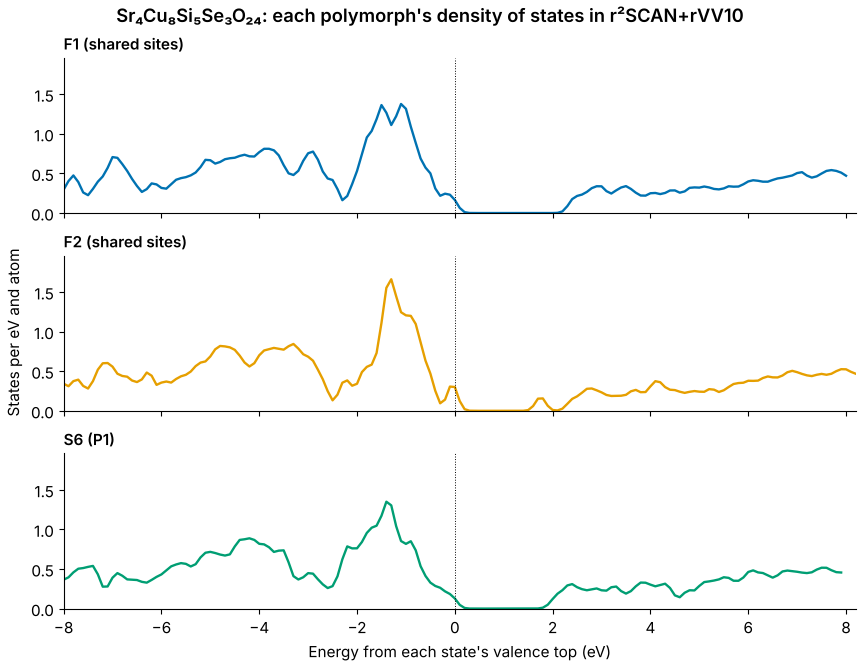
The density of states of F1, F2 and S6, the lowest 3 polymorphs in the potential at 300 K that have DFT. Each state's valence top is put at 0, and each is smeared by 0.1 eV.
